# The electronic properties of each polymorph of Y2V4Cu3O16

The nominal charges in Y2V4Cu3O16 are Y +3, V +5, Cu +2 and O -2. A search with a learned interatomic potential found its low states, of which a few were chosen to stand for the rest. The states were relaxed in DFT (VASP 6.6.1, r²SCAN+rVV10, PAW, a cutoff of 600 eV, no spin-orbit coupling and no U), keeping their symmetry. They were picked by the potential's energies, as the lowest states of the close polymorphs and of some unlike ones, so some low states are left out. The relaxations used a coarser k-mesh than the final energies and bands. Spins started parallel, so other magnetic orders weren't tried here. A structure is given by its space group, its conventional cell in Å and degrees, and one atom of each site, with its Wyckoff position and fractional coordinates. Wave vectors and meshes refer to the primitive cell that was calculated, which isn't always the one printed. An atom's neighbours are those within 1.2 times the distance of its nearest, with each distance scaled by the two atoms' covalent radii, and any within the sum of those radii.

The states, with their space group (at a looser tolerance than in the listed structures), their energy in meV per atom above the lowest in DFT and in the learned potential, their volume in Å³/atom, and their r²SCAN+rVV10 gap in eV:
S4 (an ordered state), P1: 0.0, +1.6, 11.60, 0.80, spin-polarised
S5 (an ordered state), P-1: +0.2, +2.2, 11.55, 0.79, spin-polarised
S3 (an ordered state), P1: +0.6, +1.1, 11.59, 0.73, spin-polarised
S1 (an ordered state), P-1: +0.8, 0.0, 11.57, 0.76, spin-polarised
S7 (an ordered state), P1: +1.5, +3.4, 11.63, 0.78, spin-polarised
S8 (an ordered state), P-1: +2.2, +4.2, 11.74, 0.97, spin-polarised
S6 (an ordered state), P-1: +2.3, +3.1, 11.60, 0.78, spin-polarised
S2 (an ordered state), P-1: +6.3, +1.0, 12.18, 0.66, spin-polarised
S9 (an ordered state), P-1: +7.5, +5.0, 12.60, 1.03, spin-polarised
S155 (an ordered state), P-1: +45.2, +36.1, 12.27, 0.85, spin-polarised

The polymorphs in DFT, with the static energy of the lowest state calculated for each, in meV per atom above the lowest of all and then against the competing mixture:
S4: 0.0, +24.2
S5: +0.2, +24.4
S3: +0.6, +24.9
S1: +0.8, +25.0
S7: +1.5, +25.7
S8: +2.2, +26.5
S6: +2.3, +26.6
S2: +6.3, +30.6
S9: +7.5, +31.8
S155: +45.2, +69.5
In static DFT Y2V4Cu3O16 lies 24.2 meV/atom above YVO4 and V2Cu3O8, which are DFT's lowest mixture of the solids that the potential put in a mixture at any temperature. With the potential's free energies shifted by DFT, the lowest polymorph with DFT and its free energy above the products in meV per atom are S4 at +23.8 at 100 K, S4 at +23.6 at 300 K, S4 at +23.5 at 450 K, S4 at +23.4 at 600 K and S4 at +23.2 at 900 K. On that basis, at 100, 300, 450, 600 and 900 K Y2V4Cu3O16 is unstable, and would split into V2Cu3O8 and YVO4.

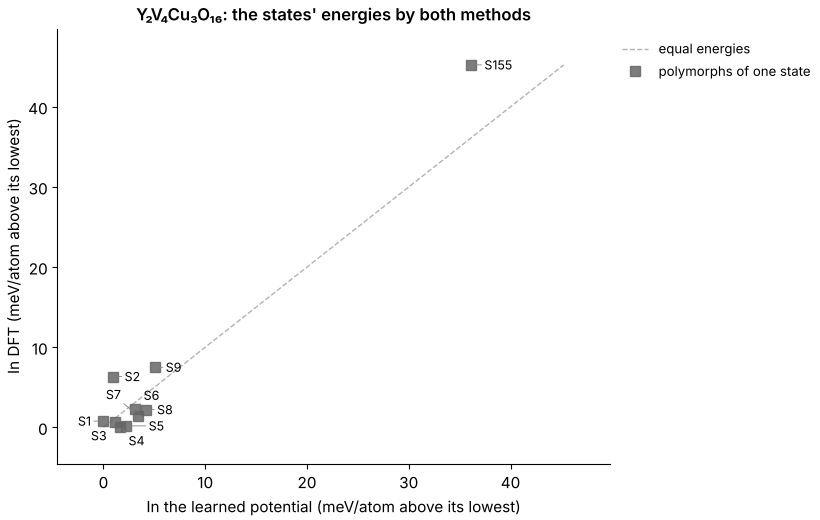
The static energies of the 10 states relaxed in r²SCAN+rVV10 against the learned potential's, by polymorph. DFT puts S4 lowest, and the potential's lowest of these, S1, 0.8 meV/atom above it. After a common shift the two differ by 3.5 meV/atom, as a root mean square.

## Each polymorph's properties

The polymorphs' properties are for static structures, with no thermal expansion and no shift of the gap by vibrations.

Polymorph S4, which is taken as one ordered structure:
volume: 11.60 Å³/atom
r²SCAN+rVV10 gap: 0.804 eV
r²SCAN+rVV10 direct gap: 1.142 eV
net moment: 0.120 μB/atom
mean inverse hole mass: 0.32 per electron mass
mean inverse electron mass: 0.13 per electron mass

Polymorph S5, which is taken as one ordered structure:
volume: 11.55 Å³/atom
r²SCAN+rVV10 gap: 0.791 eV
r²SCAN+rVV10 direct gap: 1.123 eV
net moment: 0.120 μB/atom
mean inverse hole mass: 0.23 per electron mass
mean inverse electron mass: 0.09 per electron mass

Polymorph S3, which is taken as one ordered structure:
volume: 11.59 Å³/atom
r²SCAN+rVV10 gap: 0.735 eV
r²SCAN+rVV10 direct gap: 1.102 eV
net moment: 0.120 μB/atom
mean inverse hole mass: 0.24 per electron mass
mean inverse electron mass: 0.10 per electron mass

Polymorph S1, which is taken as one ordered structure:
volume: 11.57 Å³/atom
r²SCAN+rVV10 gap: 0.755 eV
r²SCAN+rVV10 direct gap: 1.136 eV
net moment: 0.120 μB/atom
mean inverse hole mass: 0.35 per electron mass
mean inverse electron mass: 0.14 per electron mass

Polymorph S7, which is taken as one ordered structure:
volume: 11.63 Å³/atom
r²SCAN+rVV10 gap: 0.785 eV
r²SCAN+rVV10 direct gap: 1.110 eV
net moment: 0.120 μB/atom
mean inverse hole mass: 0.23 per electron mass
mean inverse electron mass: 0.10 per electron mass

Polymorph S8, which is taken as one ordered structure:
volume: 11.74 Å³/atom
r²SCAN+rVV10 gap: 0.970 eV
r²SCAN+rVV10 direct gap: 1.631 eV
net moment: 0.120 μB/atom
mean inverse hole mass: 0.38 per electron mass
mean inverse electron mass: 0.14 per electron mass

Polymorph S6, which is taken as one ordered structure:
volume: 11.60 Å³/atom
r²SCAN+rVV10 gap: 0.779 eV
r²SCAN+rVV10 direct gap: 1.111 eV
net moment: 0.120 μB/atom
mean inverse hole mass: 0.24 per electron mass
mean inverse electron mass: 0.10 per electron mass

Polymorph S2, which is taken as one ordered structure:
volume: 12.18 Å³/atom
r²SCAN+rVV10 gap: 0.663 eV
r²SCAN+rVV10 direct gap: 1.334 eV
net moment: 0.120 μB/atom
mean inverse hole mass: 0.53 per electron mass
mean inverse electron mass: 0.37 per electron mass

Polymorph S9, which is taken as one ordered structure:
volume: 12.60 Å³/atom
r²SCAN+rVV10 gap: 1.026 eV
r²SCAN+rVV10 direct gap: 1.789 eV
net moment: 0.120 μB/atom
mean inverse hole mass: 0.36 per electron mass
mean inverse electron mass: 0.11 per electron mass

Polymorph S155, which is taken as one ordered structure:
volume: 12.27 Å³/atom
r²SCAN+rVV10 gap: 0.849 eV
r²SCAN+rVV10 direct gap: 0.849 eV
net moment: 0.120 μB/atom
mean inverse hole mass: 0.17 per electron mass
mean inverse electron mass: 0.02 per electron mass

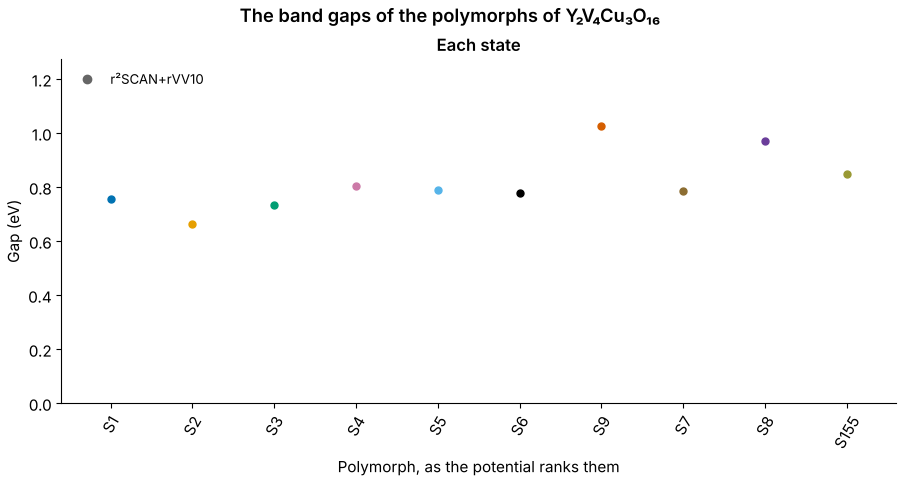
The gaps of each polymorph's states that have DFT; in r²SCAN+rVV10 S1 has 0.76 eV.

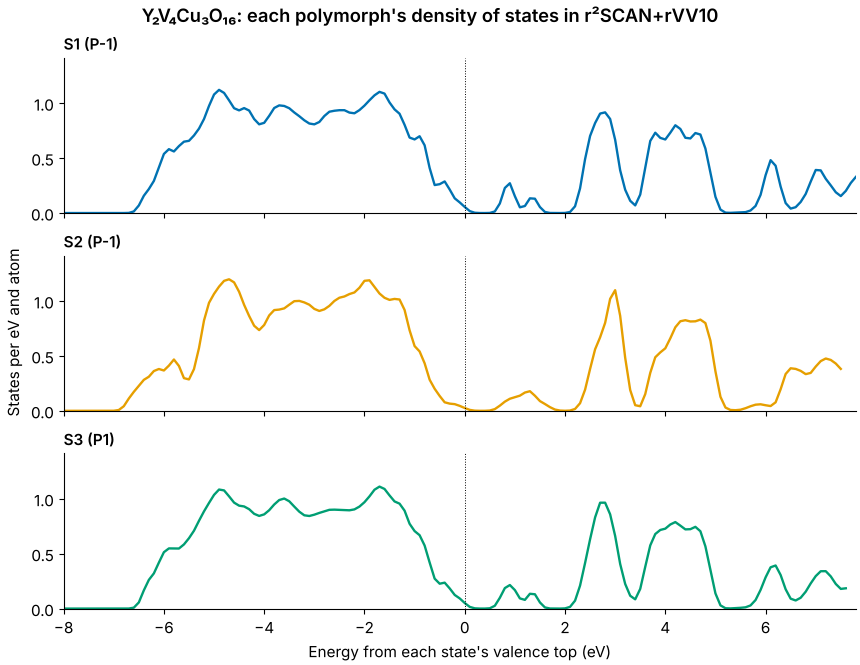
The density of states of S1, S2 and S3, the lowest 3 polymorphs in the potential at 300 K that have DFT. Each state's valence top is put at 0, and each is smeared by 0.1 eV.
